# The statistical mechanics of Na4MnSiPt2Pb4CSeF36 (part 1 of 2)

The nominal charges in Na4MnSiPt2Pb4CSeF36 are Na +1, Mn +4, Si +4, Pt +4, Pb +2, C +4, Se +4 and F -1. This works out the orderings within each of its polymorphs, which polymorph is lowest at each temperature, and whether it would split into other compounds. These energies come from a learned interatomic potential, not from DFT, and are for static structures at zero pressure. Heights are in meV per atom above the lowest state that the search found. A structure is given by its space group, its conventional cell in Å and degrees, and one atom of each site, with its Wyckoff position and fractional coordinates. Wave vectors and meshes refer to the primitive cell that was calculated, which isn't always the one printed. An atom's neighbours are those within 1.2 times the distance of its nearest, with each distance scaled by the two atoms' covalent radii, and any within the sum of those radii.

## Exchanges

The energy in eV to exchange two atoms and relax, from the cheapest to the dearest exchange tried:
In S1, in a cell of 50 atoms: C with Na, 10.28; C with Si, 1.78; C with Mn, 1.32; C with Se, 0.46; C with Pt, 1.23 to 1.27; C with Pb, 5.13 to 7.58; Na with Si, 4.78 to 9.92; Na with Mn, 3.64 to 4.71; Na with Se, 1.58 to 6.81; Na with Pt, 2.84 to 5.03; Na with Pb, 0.22 to 0.90; Si with Mn, 0.02; Si with Se, 1.25; Si with Pt, 0.21 to 0.25; Si with Pb, 3.25 to 8.52; Mn with Se, 1.08; Mn with Pt, 0.01 to 0.11; Mn with Pb, 1.17 to 1.66; Se with Pt, 0.32; Se with Pb, 3.72 to 5.12; Pt with Pb, 2.45 to 3.54.
In S27, in a cell of 50 atoms: C with Si, 2.07; C with Mn, 1.51; C with Se, 0.66; C with Pt, 1.57 to 1.91; C with Pb, 6.29 to 6.78; Na with Si, 2.90 to 3.58; Na with Mn, 2.41 to 5.04; Na with Se, 5.08 to 5.53; Na with Pt, 2.70 to 5.89; Na with Pb, 0.22 to 0.68; Si with Mn, 0.03; Si with Se, 1.43; Si with Pt, 0.16 to 0.21; Si with Pb, 8.37 to 8.74; Mn with Se, 0.78; Mn with Pt, 0.05; Mn with Pb, 1.05 to 1.60; Se with Pt, 1.18 to 1.50; Se with Pb, 3.43 to 4.80; Pt with Pb, 2.06 to 3.88.
In S46, in a cell of 50 atoms: C with Si, 1.62; C with Mn, 1.28; C with Se, 1.05; C with Pt, 1.24 to 1.96; C with Pb, 5.50 to 6.95; Na with Si, 4.41 to 5.07; Na with Mn, 2.41 to 3.00; Na with Se, 4.69 to 5.36; Na with Pt, 3.49 to 5.49; Na with Pb, 0.23 to 0.74; Si with Mn, 0.07; Si with Se, 1.40; Si with Pt, 0.14 to 0.28; Si with Pb, 4.25 to 9.76; Mn with Se, 0.68; Mn with Pt, 0.01 to 0.07; Mn with Pb, 0.79 to 1.54; Se with Pt, 1.02 to 1.10; Se with Pb, 4.10 to 4.26; Pt with Pb, 1.68 to 3.26.
In S2915, in a cell of 50 atoms: C with Na, 4.12; C with Si, 0.54; C with Mn, 1.14; C with Se, 0.09; C with Pt, -1.57 to -0.98; C with Pb, 4.29 to 5.86; Na with Si, 0.21 to 12.54; Na with Mn, 0.08 to 0.95; Na with Se, 2.56 to 5.73; Na with Pt, 0.52 to 3.36; Na with Pb, -0.50 to 0.70; Si with Mn, 0.16; Si with Se, 0.19; Si with Pt, -0.17 to -0.04; Si with Pb, 4.72 to 8.25; Mn with Se, 0.70; Mn with Pt, -0.51 to -0.25; Mn with Pb, 0.58 to 1.04; Se with Pt, -0.09 to 0.26; Se with Pb, 2.16 to 4.56; Pt with Pb, 1.00 to 1.79.

## Framework F1

Framework F1 was taken from state S1. In its cell of 50 atoms, C, Si, Mn, Se and Pt share sites and Na and Pb share sites, which gives 25200 arrangements. With the shared sites taken as alike it has space group P1, and 1 symmetry operations map the cell on itself. 1667 distinct ones were relaxed. A lattice cluster expansion proposed most of them, by importance sampling, but every energy is the potential's own. In 773 the atoms left the framework as they relaxed.

At 300 K, kT = 0.02585 eV. For F1, the 10 largest terms g exp(−ΔE/kT), with ΔE in eV for the cell of 50 atoms above its lowest ordering, and g the number of arrangements that an ordering stands for:
1 × exp(−0.0000/0.02585) = 1
1 × exp(−0.0155/0.02585) = 0.549
1 × exp(−0.0223/0.02585) = 0.4221
1 × exp(−0.0819/0.02585) = 0.04209
1 × exp(−0.1100/0.02585) = 0.01422
1 × exp(−0.1141/0.02585) = 0.01214
2.586 × exp(−0.1390/0.02585) = 0.01196
1 × exp(−0.1202/0.02585) = 0.009566
1 × exp(−0.1205/0.02585) = 0.009437
1 × exp(−0.1341/0.02585) = 0.005588
The other 1657 orderings add 0.02099.
Z = 2.097, so F = −kT ln Z = -0.0191 eV for the cell, or -0.38 meV/atom. The mean ΔE is 0.0155 eV, so S = ln Z + ⟨ΔE⟩/kT = 0.741 + 0.600 = 1.341 k for the cell, against ln 25200 = 10.135 k for a random arrangement.

At 900 K, kT = 0.07756 eV. For F1, the 10 largest terms g exp(−ΔE/kT), with ΔE in eV for the cell of 50 atoms above its lowest ordering, and g the number of arrangements that an ordering stands for:
1 × exp(−0.0000/0.07756) = 1
1 × exp(−0.0155/0.07756) = 0.8188
1 × exp(−0.0223/0.07756) = 0.7501
2.586 × exp(−0.1390/0.07756) = 0.4308
1 × exp(−0.0819/0.07756) = 0.3478
1 × exp(−0.1100/0.07756) = 0.2423
1 × exp(−0.1141/0.07756) = 0.2298
1 × exp(−0.1202/0.07756) = 0.2123
1 × exp(−0.1205/0.07756) = 0.2113
2.902 × exp(−0.2125/0.07756) = 0.1874
The other 1657 orderings add 3.09.
Z = 7.521, so F = −kT ln Z = -0.1565 eV for the cell, or -3.13 meV/atom. The mean ΔE is 0.1347 eV, so S = ln Z + ⟨ΔE⟩/kT = 2.018 + 1.737 = 3.754 k for the cell, against ln 25200 = 10.135 k for a random arrangement.

For F1 against temperature: the mean energy and the free energy of the arrangements (meV/atom above the lowest state, without vibrations), their entropy and heat capacity (k per atom), the lowest ordering's share, and the Warren–Cowley parameters of nearest shared sites (C-Na, C-Pb, Na-Si, Na-Mn, Na-Se, Na-Pt, Na-Pb, Si-Pb, Mn-Pb, Se-Pb), which are negative where unlike neighbours are commoner than by chance. Where the atoms' sizes differ much, that shell can miss the longer bonds, and since the parameters are normalised by the overall composition they can then pass their usual bounds. An ordering's symmetry copies count as arrangements here. A random arrangement's entropy is 0.203 k per atom.
100 K: E +0.1, F 0.0, S 0.012, C 0.014, lowest 81%, α 0.46 -0.09 -0.67 -0.93 -0.64 0.07 0.33 0.97 0.27 1.00
200 K: E +0.2, F -0.2, S 0.020, C 0.011, lowest 59%, α 0.45 -0.09 -0.72 -0.69 -0.64 -0.02 0.33 0.90 0.15 1.00
300 K: E +0.3, F -0.4, S 0.027, C 0.024, lowest 48%, α 0.44 -0.08 -0.72 -0.59 -0.62 -0.07 0.34 0.82 0.14 0.98
450 K: E +0.8, F -0.8, S 0.041, C 0.044, lowest 35%, α 0.39 -0.03 -0.67 -0.50 -0.56 -0.12 0.35 0.69 0.16 0.92; 4.0% rests on samples worth 2 independent ones
600 K: E +1.4, F -1.4, S 0.055, C 0.051, lowest 25%, α 0.34 0.03 -0.61 -0.43 -0.48 -0.15 0.35 0.56 0.18 0.84; 8.3% rests on samples worth 3 independent ones
750 K: E +2.0, F -2.2, S 0.066, C 0.051, lowest 18%, α 0.29 0.07 -0.56 -0.37 -0.41 -0.17 0.34 0.46 0.18 0.77; 12% rests on samples worth 4 independent ones
900 K: E +2.7, F -3.1, S 0.075, C 0.049, lowest 13%, α 0.25 0.11 -0.52 -0.34 -0.35 -0.19 0.32 0.38 0.18 0.71; 15% rests on samples worth 5 independent ones
1050 K: E +3.3, F -4.1, S 0.083, C 0.048, lowest 10%, α 0.23 0.14 -0.49 -0.31 -0.30 -0.19 0.29 0.33 0.17 0.66; 17% rests on samples worth 6 independent ones
1200 K: E +4.0, F -5.3, S 0.089, C 0.049, lowest 7.9%, α 0.21 0.16 -0.46 -0.29 -0.26 -0.20 0.27 0.29 0.16 0.62; 20% rests on samples worth 8 independent ones
1500 K: E +5.3, F -7.7, S 0.100, C 0.052, lowest 5.1%, α 0.17 0.19 -0.41 -0.26 -0.20 -0.20 0.22 0.23 0.14 0.54; 24% rests on samples worth 15 independent ones
1800 K: E +6.7, F -10.4, S 0.110, C 0.056, lowest 3.5%, α 0.15 0.21 -0.38 -0.23 -0.16 -0.20 0.17 0.19 0.13 0.47; 29% rests on samples worth 27 independent ones

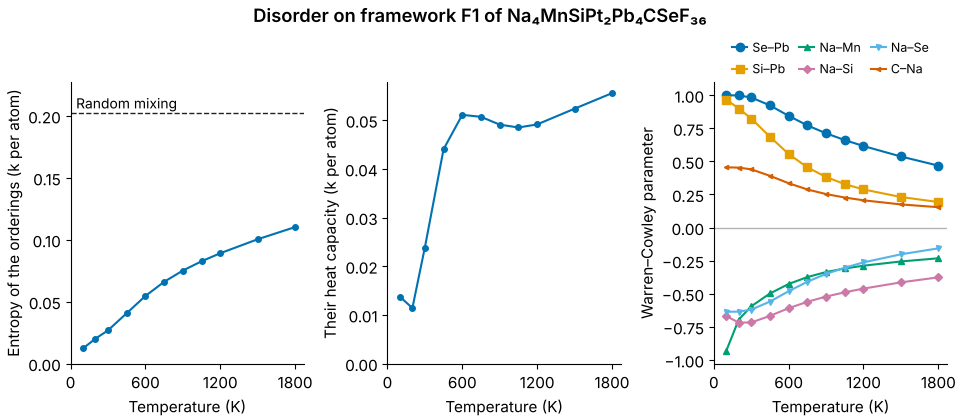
The orderings of framework F1 in equilibrium, without vibrations. Their entropy is 0.027 k per atom at 300 K and 0.075 at 900 K, against 0.203 for random mixing. A negative Warren–Cowley parameter means that unlike neighbours are commoner than by chance (the 6 largest of 11 pairs are shown).

The lowest ordering of F1:
P1; a 7.821, b 9.826, c 10.613, α 110.4, β 104.6, γ 105.7
Na 0.026 0.929 0.813
Na 0.718 0.858 0.122
Na 0.563 0.736 0.364
Na 0.481 0.149 0.549
Mn 0.880 0.084 0.528
Si 0.664 0.528 0.601
Pt 0.402 0.408 0.000
Pt 0.248 0.879 0.116
Pb 0.866 0.427 0.939
Pb 0.185 0.474 0.674
Pb 0.742 0.305 0.287
Pb 0.154 0.249 0.218
C 0.127 0.731 0.432
Se 0.576 0.008 0.863
F 0.296 0.028 0.311
F 0.858 0.492 0.572
F 0.445 0.480 0.204
F 0.550 0.841 0.902
F 0.843 0.114 0.178
F 0.752 0.166 0.423
F 0.650 0.984 0.526
F 0.126 0.713 0.549
F 0.607 0.595 0.034
F 0.807 0.688 0.753
F 0.319 0.960 0.805
F 0.440 0.051 0.114
F 0.670 0.628 0.502
F 0.830 0.915 0.364
F 0.246 0.674 0.384
F 0.444 0.810 0.186
F 0.975 0.367 0.125
F 0.603 0.331 0.036
F 0.931 0.261 0.691
F 0.518 0.877 0.690
F 0.075 0.400 0.417
F 0.655 0.416 0.692
F 0.206 0.489 0.965
F 0.053 0.952 0.049
F 0.052 0.715 0.121
F 0.205 0.219 0.971
F 0.952 0.653 0.331
F 0.825 0.036 0.881
F 0.519 0.356 0.445
F 0.106 0.195 0.524
F 0.605 0.159 0.779
F 0.186 0.737 0.917
F 0.358 0.340 0.798
F 0.992 0.005 0.633
F 0.465 0.549 0.620
F 0.186 0.881 0.464
Na has 5 or 6 F at 2.22–2.66 Å; Mn has 6 F at 1.76–1.84 Å; Si has 6 F at 1.64–1.71 Å; Pt has 6 F at 1.92–1.94 Å; Pb has 5 to 7 F at 2.28–2.73 Å (uncounted ones from 2.82); Se has 5 F at 1.69–1.98 Å; C has 4 F at 1.31–1.32 Å.
Volume 13.58 Å³/atom. Energy 0.0 meV/atom.

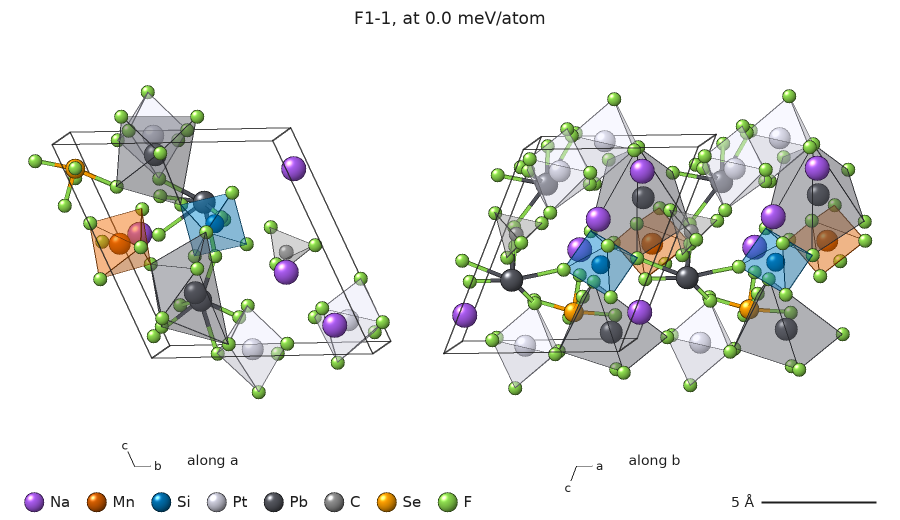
F1-1, at 0.0 meV/atom, seen along a (left) and along b (right), with its conventional cell outlined. Polyhedra are drawn round Mn, Si, Pt, Pb and C where four to nine neighbours enclose it, and the bonds of Na are left out.

The special quasirandom structure of F1, relaxed:
P1; a 7.673, b 10.125, c 10.752, α 109.1, β 102.8, γ 105.3
Na 0.379 0.225 0.127
Na 0.116 0.417 0.533
Na 0.000 0.469 0.890
Na 0.485 0.162 0.641
Mn 0.874 0.233 0.118
Si 0.994 0.144 0.647
Pt 0.275 0.770 0.443
Pt 0.625 0.437 0.538
Pb 0.767 0.918 0.790
Pb 0.776 0.674 0.379
Pb 0.601 0.998 0.319
Pb 0.015 0.923 0.163
C 0.563 0.466 0.959
Se 0.269 0.813 0.896
F 0.043 0.339 0.287
F 0.797 0.168 0.682
F 0.767 0.807 0.243
F 0.275 0.002 0.929
F 0.364 0.035 0.188
F 0.578 0.225 0.472
F 0.861 0.486 0.497
F 0.497 0.916 0.601
F 0.477 0.471 0.055
F 0.049 0.108 0.790
F 0.381 0.827 0.776
F 0.769 0.089 0.180
F 0.852 0.956 0.548
F 0.499 0.416 0.351
F 0.044 0.640 0.285
F 0.706 0.320 0.156
F 0.094 0.743 0.012
F 0.503 0.533 0.885
F 0.751 0.456 0.722
F 0.099 0.808 0.539
F 0.283 0.934 0.385
F 0.117 0.327 0.740
F 0.750 0.531 0.024
F 0.035 0.130 0.072
F 0.978 0.360 0.050
F 0.770 0.832 0.960
F 0.451 0.732 0.342
F 0.048 0.767 0.782
F 0.930 0.176 0.500
F 0.392 0.385 0.578
F 0.217 0.614 0.814
F 0.699 0.109 0.941
F 0.521 0.323 0.880
F 0.673 0.650 0.599
F 0.182 0.115 0.611
F 0.281 0.614 0.504
Na has 5 F at 2.17–2.46 Å; Mn has 6 F at 1.76–1.87 Å; Si has 6 F at 1.65–1.73 Å; Pt has 6 F at 1.90–1.95 Å; Pb has 5 to 7 F at 2.24–2.74 Å (uncounted ones from 2.74); Se has 4 F at 1.70–1.82 Å; C has 4 F at 1.29–1.33 Å.
Volume 14.33 Å³/atom. Energy +25.6 meV/atom.

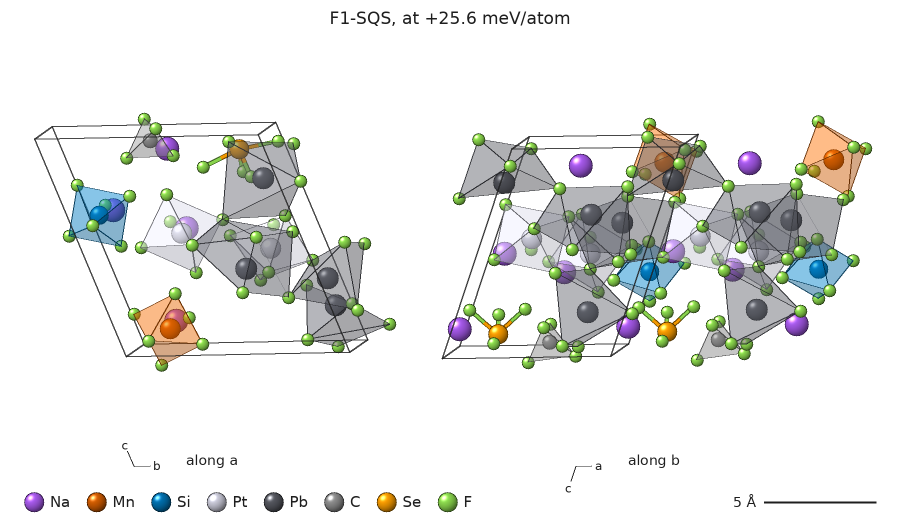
F1-SQS, at +25.6 meV/atom, seen along a (left) and along b (right), with its conventional cell outlined. Polyhedra are drawn round Mn, Si, Pt, Pb and C, and the bonds of Na are left out.

## Framework F2

Framework F2 was taken from state S27. In its cell of 50 atoms, C, Si, Mn, Se and Pt share sites and Na and Pb share sites, which gives 25200 arrangements. With the shared sites taken as alike it has space group P1, and 1 symmetry operations map the cell on itself. 876 distinct ones were relaxed. A lattice cluster expansion proposed most of them, by importance sampling, but every energy is the potential's own. In 310 the atoms left the framework as they relaxed.

At 300 K, kT = 0.02585 eV. For F2, the 10 largest terms g exp(−ΔE/kT), with ΔE in eV for the cell of 50 atoms above its lowest ordering, and g the number of arrangements that an ordering stands for:
1 × exp(−0.0000/0.02585) = 1
1 × exp(−0.0307/0.02585) = 0.305
1 × exp(−0.0505/0.02585) = 0.1418
1 × exp(−0.0526/0.02585) = 0.1307
1 × exp(−0.1023/0.02585) = 0.01915
1 × exp(−0.1313/0.02585) = 0.006239
1 × exp(−0.1349/0.02585) = 0.005417
1 × exp(−0.1563/0.02585) = 0.002367
1 × exp(−0.1598/0.02585) = 0.002072
1 × exp(−0.2114/0.02585) = 0.000281
The other 866 orderings add 0.002055.
Z = 1.615, so F = −kT ln Z = -0.0124 eV for the cell, or -0.25 meV/atom. The mean ΔE is 0.0174 eV, so S = ln Z + ⟨ΔE⟩/kT = 0.479 + 0.675 = 1.154 k for the cell, against ln 25200 = 10.135 k for a random arrangement.

At 900 K, kT = 0.07756 eV. For F2, the 10 largest terms g exp(−ΔE/kT), with ΔE in eV for the cell of 50 atoms above its lowest ordering, and g the number of arrangements that an ordering stands for:
1 × exp(−0.0000/0.07756) = 1
1 × exp(−0.0307/0.07756) = 0.6731
1 × exp(−0.0505/0.07756) = 0.5214
1 × exp(−0.0526/0.07756) = 0.5075
1 × exp(−0.1023/0.07756) = 0.2676
1 × exp(−0.1313/0.07756) = 0.1841
1 × exp(−0.1349/0.07756) = 0.1756
1 × exp(−0.1563/0.07756) = 0.1333
1 × exp(−0.1598/0.07756) = 0.1275
16.72 × exp(−0.4036/0.07756) = 0.09183
The other 866 orderings add 2.356.
Z = 6.038, so F = −kT ln Z = -0.1394 eV for the cell, or -2.79 meV/atom. The mean ΔE is 0.1652 eV, so S = ln Z + ⟨ΔE⟩/kT = 1.798 + 2.131 = 3.929 k for the cell, against ln 25200 = 10.135 k for a random arrangement.

For F2 against temperature: the mean energy and the free energy of the arrangements (meV/atom above the lowest state, without vibrations), their entropy and heat capacity (k per atom), the lowest ordering's share, and the Warren–Cowley parameters of nearest shared sites (C-Na, C-Si, C-Mn, C-Se, C-Pt, C-Pb, Na-Si, Na-Mn, Na-Se, Na-Pt), which are negative where unlike neighbours are commoner than by chance. Where the atoms' sizes differ much, that shell can miss the longer bonds, and since the parameters are normalised by the overall composition they can then pass their usual bounds. An ordering's symmetry copies count as arrangements here. A random arrangement's entropy is 0.203 k per atom.
100 K: E +2.7, F +2.6, S 0.003, C 0.010, lowest 97%, α 1.00 1.00 1.00 1.00 1.00 1.00 -0.11 -0.62 -0.09 -0.64
200 K: E +2.8, F +2.6, S 0.015, C 0.020, lowest 79%, α 1.00 1.00 1.00 1.00 1.00 1.00 -0.17 -0.56 -0.09 -0.64
300 K: E +3.0, F +2.4, S 0.023, C 0.022, lowest 62%, α 1.00 1.00 1.00 1.00 1.00 1.00 -0.21 -0.52 -0.09 -0.64
450 K: E +3.4, F +2.0, S 0.034, C 0.036, lowest 45%, α 1.00 0.98 0.99 1.00 0.97 1.00 -0.25 -0.49 -0.08 -0.63
600 K: E +4.0, F +1.5, S 0.048, C 0.062, lowest 33%, α 0.98 0.89 0.93 1.00 0.85 0.99 -0.30 -0.46 -0.04 -0.61; 3.4% rests on samples worth 14 independent ones
750 K: E +4.9, F +0.8, S 0.064, C 0.079, lowest 24%, α 0.95 0.73 0.80 1.00 0.65 0.98 -0.34 -0.44 0.03 -0.58; 8.7% rests on samples worth 20 independent ones
900 K: E +6.0, F -0.1, S 0.079, C 0.080, lowest 17%, α 0.91 0.55 0.63 1.00 0.40 0.97 -0.37 -0.43 0.11 -0.56; 15% rests on samples worth 25 independent ones
1050 K: E +6.9, F -1.2, S 0.090, C 0.073, lowest 12%, α 0.87 0.39 0.45 1.00 0.16 0.96 -0.39 -0.42 0.19 -0.53; 22% rests on samples worth 30 independent ones
1200 K: E +7.8, F -2.5, S 0.100, C 0.064, lowest 8.4%, α 0.84 0.26 0.28 1.00 -0.04 0.95 -0.40 -0.42 0.25 -0.51; 28% rests on samples worth 34 independent ones
1500 K: E +9.3, F -5.2, S 0.113, C 0.053, lowest 4.8%, α 0.80 0.08 -0.01 1.00 -0.31 0.93 -0.41 -0.42 0.34 -0.47; 38% rests on samples worth 44 independent ones
1800 K: E +10.6, F -8.3, S 0.122, C 0.048, lowest 3.0%, α 0.77 -0.03 -0.24 0.99 -0.46 0.92 -0.41 -0.42 0.40 -0.45; 46% rests on samples worth 55 independent ones

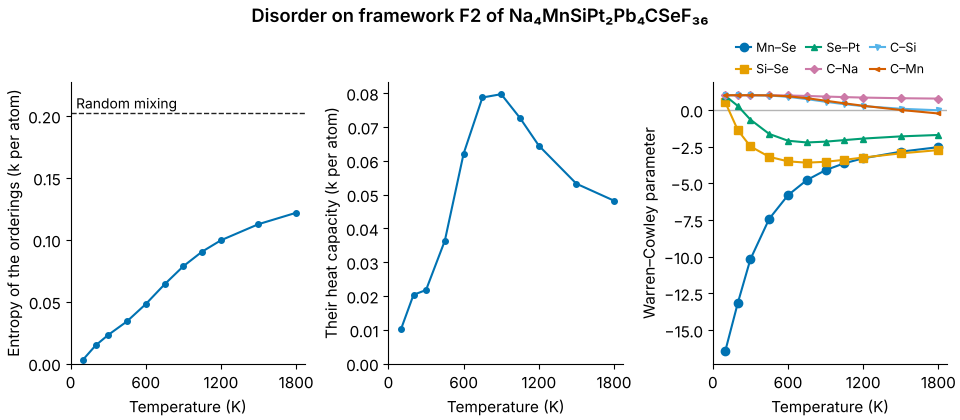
The orderings of framework F2 in equilibrium, without vibrations. Their entropy is 0.023 k per atom at 300 K and 0.079 at 900 K, against 0.203 for random mixing. A negative Warren–Cowley parameter means that unlike neighbours are commoner than by chance (the 6 largest of 21 pairs are shown).

The lowest ordering of F2:
P1; a 8.280, b 9.112, c 9.266, α 88.4, β 89.0, γ 83.3
Na 0.074 0.851 0.992
Na 0.617 0.333 0.464
Na 0.194 0.373 0.462
Na 0.647 0.830 0.019
Mn 0.324 0.094 0.241
Si 0.692 0.066 0.719
Pt 0.958 0.644 0.291
Pt 0.396 0.583 0.763
Pb 0.081 0.954 0.568
Pb 0.553 0.742 0.432
Pb 0.295 0.180 0.827
Pb 0.369 0.528 0.146
C 0.906 0.487 0.805
Se 0.736 0.178 0.110
F 0.904 0.415 0.684
F 0.778 0.544 0.364
F 0.645 0.361 0.177
F 0.128 0.158 0.309
F 0.609 0.955 0.610
F 0.575 0.527 0.631
F 0.837 0.930 0.764
F 0.809 0.124 0.582
F 0.923 0.626 0.777
F 0.771 0.478 0.879
F 0.087 0.462 0.239
F 0.050 0.614 0.479
F 0.244 0.995 0.100
F 0.326 0.942 0.375
F 0.320 0.740 0.625
F 0.270 0.441 0.679
F 0.846 0.999 0.077
F 0.774 0.141 0.287
F 0.566 0.019 0.858
F 0.541 0.204 0.672
F 0.328 0.246 0.112
F 0.412 0.208 0.370
F 0.521 0.714 0.189
F 0.414 0.519 0.386
F 0.876 0.681 0.096
F 0.834 0.825 0.352
F 0.030 0.426 0.884
F 0.175 0.173 0.605
F 0.522 0.715 0.854
F 0.467 0.423 0.895
F 0.769 0.179 0.830
F 0.142 0.740 0.221
F 0.909 0.253 0.081
F 0.224 0.645 0.899
F 0.169 0.967 0.798
F 0.530 0.022 0.182
Na has 6 to 8 F at 2.18–2.67 Å; Mn has 6 F at 1.77–1.84 Å; Si has 6 F at 1.66–1.72 Å; Pt has 6 F at 1.91–1.95 Å; Pb has 5 to 8 F at 2.26–2.75 Å (uncounted ones from 2.72); Se has 4 F at 1.67–1.86 Å; C has 4 F at 1.31–1.33 Å.
Volume 13.88 Å³/atom. Energy +2.6 meV/atom.

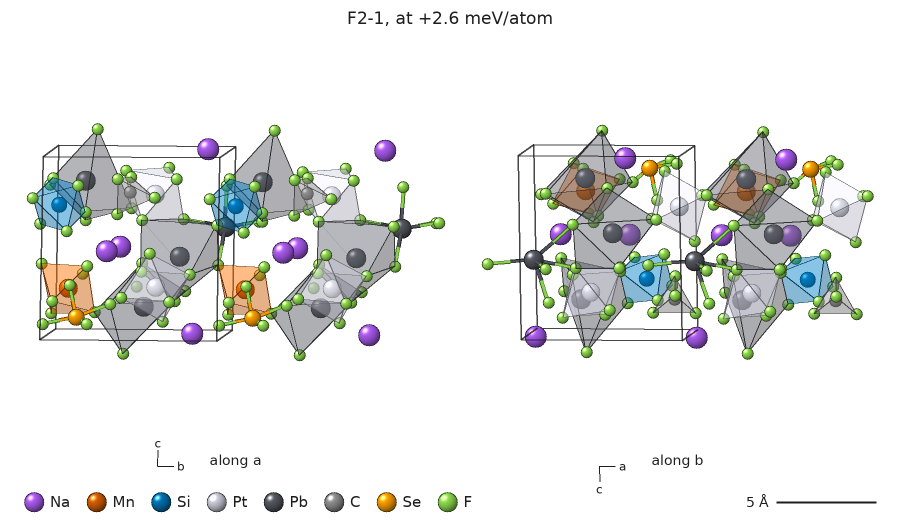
F2-1, at +2.6 meV/atom, seen along a (left) and along b (right), with its conventional cell outlined. Polyhedra are drawn round Mn, Si, Pt, Pb and C where four to nine neighbours enclose it, and the bonds of Na are left out.

The special quasirandom structure of F2, relaxed:
P1; a 7.610, b 9.448, c 10.158, α 91.7, β 103.9, γ 102.5
Na 0.228 0.342 0.547
Na 0.750 0.400 0.504
Na 0.437 0.861 0.890
Na 0.441 0.695 0.542
Mn 0.058 0.652 0.695
Si 0.226 0.204 0.854
Pt 0.131 0.496 0.212
Pt 0.333 0.023 0.324
Pb 0.942 0.896 0.045
Pb 0.931 0.971 0.466
Pb 0.721 0.180 0.169
Pb 0.659 0.540 0.820
C 0.652 0.131 0.716
Se 0.620 0.587 0.199
F 0.235 0.367 0.334
F 0.183 0.560 0.604
F 0.396 0.310 0.799
F 0.762 0.044 0.704
F 0.497 0.938 0.458
F 0.571 0.470 0.324
F 0.119 0.864 0.310
F 0.239 0.099 0.467
F 0.265 0.654 0.341
F 0.010 0.620 0.088
F 0.914 0.476 0.716
F 0.887 0.655 0.536
F 0.709 0.008 0.981
F 0.492 0.054 0.728
F 0.590 0.731 0.300
F 0.929 0.467 0.293
F 0.057 0.083 0.896
F 0.117 0.163 0.694
F 0.425 0.952 0.181
F 0.532 0.191 0.339
F 0.732 0.227 0.821
F 0.622 0.201 0.605
F 0.561 0.736 0.761
F 0.530 0.477 0.601
F 0.224 0.648 0.851
F 0.183 0.831 0.672
F 0.975 0.328 0.090
F 0.903 0.199 0.423
F 0.363 0.542 0.133
F 0.588 0.424 0.081
F 0.169 0.099 0.180
F 0.925 0.736 0.790
F 0.186 0.338 0.926
F 0.599 0.700 0.048
F 0.834 0.974 0.235
F 0.373 0.118 0.936
Na has 5 to 7 F at 2.13–2.63 Å (uncounted ones from 2.63); Mn has 6 F at 1.78–1.83 Å; Si has 5 F at 1.56–1.68 Å; Pt has 6 F at 1.89–2.08 Å; Pb has 4 to 7 F at 2.19–2.80 Å (uncounted ones from 2.76); Se has 5 F at 1.76–1.89 Å; C has 4 F at 1.31–1.32 Å.
Volume 13.79 Å³/atom. Energy +63.2 meV/atom.

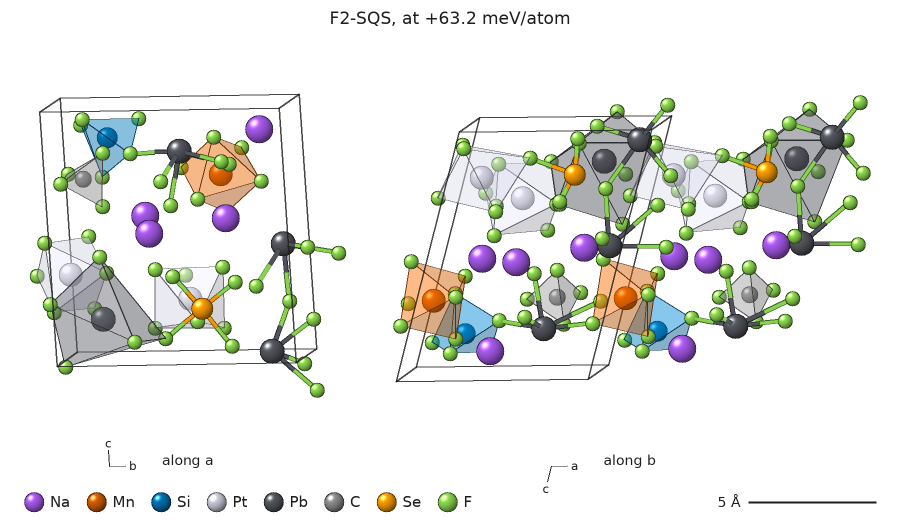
F2-SQS, at +63.2 meV/atom, seen along a (left) and along b (right), with its conventional cell outlined. Polyhedra are drawn round Mn, Si, Pt, Pb and C where four to nine neighbours enclose it, and the bonds of Na are left out.

## Framework F3

Framework F3 was taken from state S46. In its cell of 50 atoms, C, Si, Mn, Se and Pt share sites, which gives 360 arrangements. With the shared sites taken as alike it has space group P1, and 1 symmetry operations map the cell on itself. Symmetry leaves 360 distinct ones, and all were relaxed. In 117 the atoms left the framework as they relaxed.

At 300 K, kT = 0.02585 eV. For F3, the 10 largest terms g exp(−ΔE/kT), with ΔE in eV for the cell of 50 atoms above its lowest ordering, and g the number of arrangements that an ordering stands for:
1 × exp(−0.0000/0.02585) = 1
1 × exp(−0.0108/0.02585) = 0.6598
1 × exp(−0.0553/0.02585) = 0.1178
1 × exp(−0.0715/0.02585) = 0.06293
1 × exp(−0.0717/0.02585) = 0.06244
1 × exp(−0.1390/0.02585) = 0.004623
1 × exp(−0.1666/0.02585) = 0.001589
1 × exp(−0.2074/0.02585) = 0.0003273
1 × exp(−0.2269/0.02585) = 0.0001543
1 × exp(−0.2489/0.02585) = 6.587e-05
The other 350 orderings add 2.52e-05.
Z = 1.91, so F = −kT ln Z = -0.0167 eV for the cell, or -0.33 meV/atom. The mean ΔE is 0.0124 eV, so S = ln Z + ⟨ΔE⟩/kT = 0.647 + 0.478 = 1.125 k for the cell, against ln 360 = 5.886 k for a random arrangement.

At 900 K, kT = 0.07756 eV. For F3, the 10 largest terms g exp(−ΔE/kT), with ΔE in eV for the cell of 50 atoms above its lowest ordering, and g the number of arrangements that an ordering stands for:
1 × exp(−0.0000/0.07756) = 1
1 × exp(−0.0108/0.07756) = 0.8706
1 × exp(−0.0553/0.07756) = 0.4902
1 × exp(−0.0715/0.07756) = 0.3978
1 × exp(−0.0717/0.07756) = 0.3967
1 × exp(−0.1390/0.07756) = 0.1666
1 × exp(−0.1666/0.07756) = 0.1167
1 × exp(−0.2074/0.07756) = 0.06892
1 × exp(−0.2269/0.07756) = 0.05363
1 × exp(−0.2489/0.07756) = 0.04039
The other 350 orderings add 0.05252.
Z = 3.654, so F = −kT ln Z = -0.1005 eV for the cell, or -2.01 meV/atom. The mean ΔE is 0.0519 eV, so S = ln Z + ⟨ΔE⟩/kT = 1.296 + 0.670 = 1.965 k for the cell, against ln 360 = 5.886 k for a random arrangement.

For F3 against temperature: the mean energy and the free energy of the arrangements (meV/atom above the lowest state, without vibrations), their entropy and heat capacity (k per atom), the lowest ordering's share, and the Warren–Cowley parameters of nearest shared sites (C-Si, C-Mn, C-Se, C-Pt, Si-Mn, Si-Se, Si-Pt, Mn-Se, Mn-Pt, Se-Pt), which are negative where unlike neighbours are commoner than by chance. Where the atoms' sizes differ much, that shell can miss the longer bonds, and since the parameters are normalised by the overall composition they can then pass their usual bounds. An ordering's symmetry copies count as arrangements here. A random arrangement's entropy is 0.118 k per atom.
100 K: E +4.0, F +3.9, S 0.011, C 0.007, lowest 78%, α 1.00 1.00 -11.00 1.00 1.00 1.00 1.00 -3.65 1.00 0.33
200 K: E +4.0, F +3.7, S 0.017, C 0.012, lowest 62%, α 1.00 1.00 -11.00 1.00 1.00 0.94 1.00 -2.73 1.00 -0.10
300 K: E +4.2, F +3.6, S 0.022, C 0.015, lowest 52%, α 1.00 1.00 -11.00 1.00 1.00 0.80 1.00 -2.16 1.00 -0.32
450 K: E +4.4, F +3.2, S 0.029, C 0.015, lowest 42%, α 1.00 1.00 -11.00 1.00 1.00 0.56 1.00 -1.61 1.00 -0.47
600 K: E +4.6, F +2.8, S 0.033, C 0.015, lowest 36%, α 1.00 1.00 -11.00 1.00 1.00 0.35 1.00 -1.29 1.00 -0.53
750 K: E +4.8, F +2.4, S 0.037, C 0.015, lowest 31%, α 1.00 1.00 -10.99 1.00 1.00 0.19 1.00 -1.09 1.00 -0.55
900 K: E +5.0, F +1.9, S 0.039, C 0.015, lowest 27%, α 1.00 1.00 -10.97 0.99 1.00 0.07 1.00 -0.96 1.00 -0.55
1050 K: E +5.1, F +1.4, S 0.042, C 0.015, lowest 25%, α 1.00 0.99 -10.94 0.97 1.00 -0.03 1.00 -0.87 1.00 -0.55
1200 K: E +5.3, F +0.8, S 0.044, C 0.016, lowest 22%, α 1.00 0.98 -10.88 0.95 1.00 -0.10 1.00 -0.80 1.00 -0.55
1500 K: E +5.8, F -0.4, S 0.048, C 0.019, lowest 19%, α 0.99 0.93 -10.68 0.88 1.00 -0.18 1.00 -0.71 1.00 -0.55
1800 K: E +6.4, F -1.6, S 0.051, C 0.025, lowest 17%, α 0.97 0.86 -10.37 0.77 1.00 -0.22 0.99 -0.65 0.99 -0.55

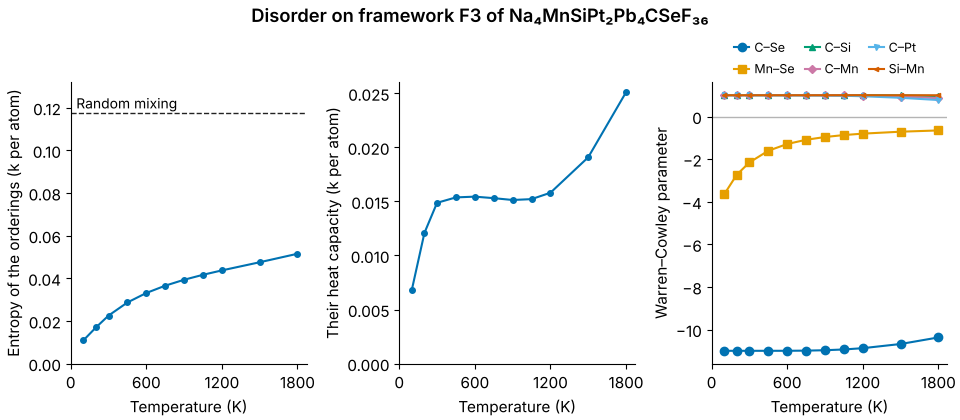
The orderings of framework F3 in equilibrium, without vibrations. Their entropy is 0.022 k per atom at 300 K and 0.039 at 900 K, against 0.118 for random mixing. A negative Warren–Cowley parameter means that unlike neighbours are commoner than by chance (the 6 largest of 10 pairs are shown).

The lowest ordering of F3:
P1; a 7.610, b 9.971, c 10.323, α 84.0, β 73.5, γ 70.0
Na 0.487 0.228 0.264
Na 0.656 0.139 0.673
Na 0.394 0.846 0.354
Na 0.030 0.496 0.510
Mn 0.854 0.888 0.398
Si 0.555 0.487 0.477
Pt 0.493 0.031 0.004
Pt 0.181 0.107 0.614
Pb 0.573 0.790 0.709
Pb 0.972 0.205 0.298
Pb 0.189 0.545 0.775
Pb 0.010 0.930 0.990
C 0.685 0.459 0.956
Se 0.063 0.553 0.162
F 0.700 0.926 0.857
F 0.591 0.366 0.362
F 0.302 0.141 0.155
F 0.520 0.603 0.600
F 0.604 0.444 0.863
F 0.632 0.843 0.456
F 0.873 0.395 0.914
F 0.075 0.935 0.344
F 0.941 0.162 0.566
F 0.229 0.650 0.129
F 0.424 0.050 0.663
F 0.240 0.439 0.043
F 0.188 0.426 0.282
F 0.258 0.736 0.819
F 0.911 0.627 0.708
F 0.971 0.118 0.110
F 0.309 0.528 0.518
F 0.663 0.105 0.058
F 0.335 0.946 0.944
F 0.796 0.449 0.449
F 0.989 0.705 0.410
F 0.556 0.360 0.599
F 0.450 0.189 0.880
F 0.865 0.862 0.226
F 0.042 0.094 0.800
F 0.538 0.875 0.130
F 0.544 0.615 0.363
F 0.136 0.307 0.638
F 0.720 0.077 0.383
F 0.614 0.400 0.070
F 0.826 0.914 0.575
F 0.646 0.596 0.974
F 0.304 0.121 0.424
F 0.933 0.423 0.158
F 0.237 0.908 0.587
F 0.980 0.643 0.012
Na has 5 to 7 F at 2.19–2.69 Å (uncounted ones from 2.69); Mn has 6 F at 1.77–1.83 Å; Si has 6 F at 1.64–1.71 Å; Pt has 6 F at 1.91–1.95 Å; Pb has 4 to 8 F at 2.21–2.82 Å (uncounted ones from 2.71); Se has 5 F at 1.71–1.89 Å; C has 4 F at 1.31–1.32 Å.
Volume 14.12 Å³/atom. Energy +3.9 meV/atom.

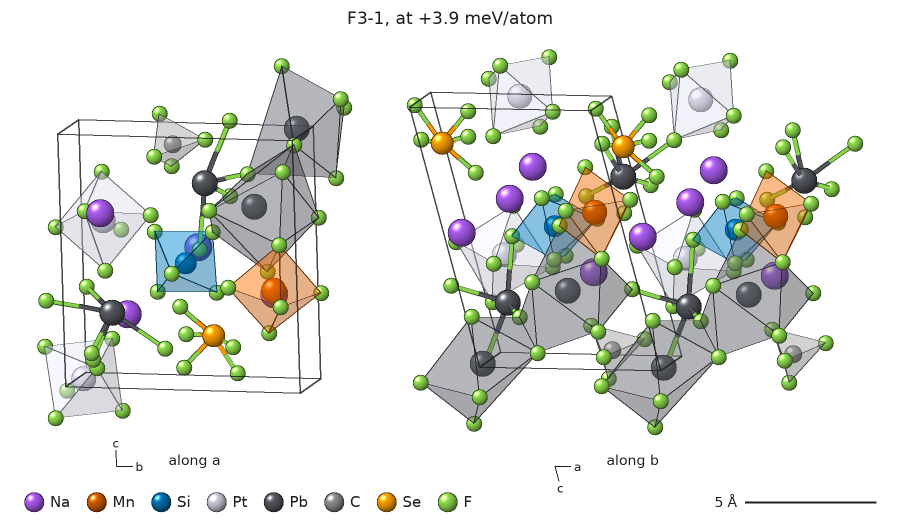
F3-1, at +3.9 meV/atom, seen along a (left) and along b (right), with its conventional cell outlined. Polyhedra are drawn round Mn, Si, Pt, Pb and C where four to nine neighbours enclose it, and the bonds of Na are left out.

The special quasirandom structure of F3, relaxed:
P1; a 7.883, b 10.064, c 10.126, α 83.3, β 67.4, γ 75.3
Na 0.705 0.295 0.774
Na 0.806 0.665 0.896
Na 0.242 0.342 0.146
Na 0.520 0.506 0.514
Mn 0.751 0.374 0.098
Si 0.300 0.609 0.892
Pt 0.018 0.519 0.520
Pt 0.676 0.174 0.426
Pb 0.354 0.673 0.214
Pb 0.203 0.291 0.790
Pb 0.672 0.795 0.457
Pb 0.973 0.961 0.085
C 0.126 0.956 0.584
Se 0.517 0.995 0.944
F 0.600 0.864 0.058
F 0.989 0.346 0.620
F 0.491 0.158 0.816
F 0.048 0.695 0.427
F 0.065 0.848 0.653
F 0.511 0.410 0.113
F 0.284 0.959 0.599
F 0.995 0.337 0.082
F 0.117 0.573 0.867
F 0.936 0.121 0.304
F 0.477 0.642 0.929
F 0.707 0.022 0.548
F 0.706 0.297 0.545
F 0.861 0.782 0.237
F 0.482 0.703 0.389
F 0.145 0.092 0.882
F 0.814 0.541 0.452
F 0.723 0.044 0.909
F 0.225 0.885 0.148
F 0.220 0.506 0.586
F 0.654 0.345 0.303
F 0.831 0.611 0.687
F 0.663 0.877 0.800
F 0.768 0.199 0.080
F 0.186 0.775 0.912
F 0.420 0.119 0.089
F 0.205 0.434 0.347
F 0.413 0.631 0.717
F 0.827 0.399 0.908
F 0.999 0.069 0.637
F 0.721 0.555 0.120
F 0.157 0.949 0.448
F 0.408 0.436 0.872
F 0.410 0.225 0.544
F 0.196 0.577 0.070
F 0.634 0.046 0.321
Na has 5 or 6 F at 2.17–2.73 Å (uncounted ones from 2.63); Mn has 6 F at 1.76–1.93 Å; Si has 6 F at 1.67–1.73 Å; Pt has 6 F at 1.88–2.02 Å; Pb has 3 to 6 F at 2.15–2.70 Å (uncounted ones from 2.67); Se has 5 F at 1.71–1.99 Å; C has 4 F at 1.31–1.32 Å.
Volume 14.35 Å³/atom. Energy +28.5 meV/atom.

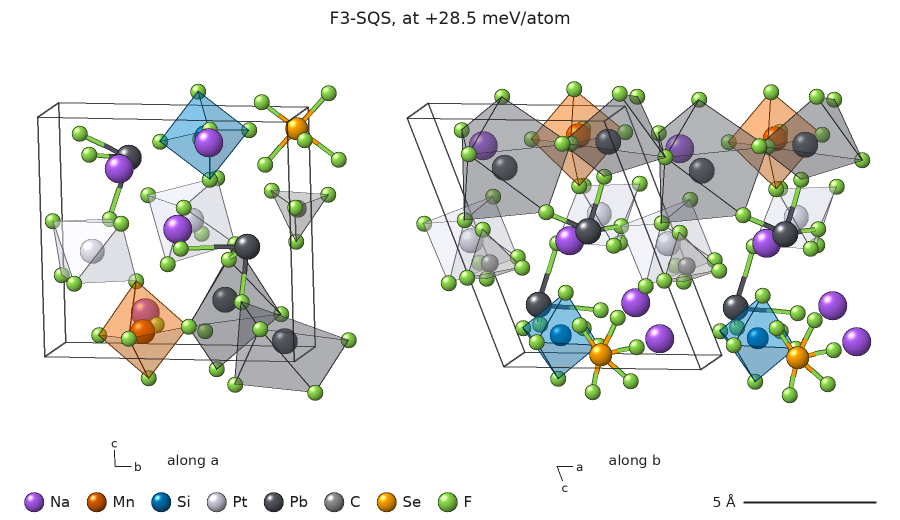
F3-SQS, at +28.5 meV/atom, seen along a (left) and along b (right), with its conventional cell outlined. Polyhedra are drawn round Mn, Si, Pt, Pb and C where four to nine neighbours enclose it, and the bonds of Na are left out.

## Framework F4

Framework F4 was taken from state S2915. In its cell of 50 atoms, C, Si, Mn, Se and Pt share sites, which gives 360 arrangements. With the shared sites taken as alike it has space group P1, and 1 symmetry operations map the cell on itself. Symmetry leaves 360 distinct ones, and all were relaxed. In 246 the atoms left the framework as they relaxed.

At 300 K, kT = 0.02585 eV. For F4, the 10 largest terms g exp(−ΔE/kT), with ΔE in eV for the cell of 50 atoms above its lowest ordering, and g the number of arrangements that an ordering stands for:
1 × exp(−0.0000/0.02585) = 1
1 × exp(−0.1371/0.02585) = 0.004975
1 × exp(−0.1950/0.02585) = 0.0005298
1 × exp(−0.2350/0.02585) = 0.0001125
1 × exp(−0.2635/0.02585) = 3.745e-05
1 × exp(−0.2661/0.02585) = 3.386e-05
1 × exp(−0.2757/0.02585) = 2.336e-05
1 × exp(−0.3554/0.02585) = 1.07e-06
1 × exp(−0.3642/0.02585) = 7.601e-07
1 × exp(−0.3923/0.02585) = 2.563e-07
The other 350 orderings add 5.847e-07.
Z = 1.006, so F = −kT ln Z = -0.0001 eV for the cell, or 0.00 meV/atom. The mean ΔE is 0.0008 eV, so S = ln Z + ⟨ΔE⟩/kT = 0.006 + 0.032 = 0.038 k for the cell, against ln 360 = 5.886 k for a random arrangement.
